# Inelastic neutron scattering: K4CrIr2O8, polymorph S3

The nominal charges in K4CrIr2O8 are K +1, Cr +4, Ir +4 and O -2.

The phonons here are calculated in the learned interatomic potential that was used for the structure search.

A neutron that creates a phonon loses that phonon's energy, so the scattering at each momentum transfer Q maps the spectrum. For one mode of angular frequency ω and eigenvector e, the strength is |Σ b·exp(−Q·U·Q/2)·(Q·e)/√m|²·(n + 1)·ħ/(2ω). Σ runs over the primitive cell's N atoms, b is the natural element's coherent scattering length in pymatgen's table, U the atom's mean square displacement, m its mass and n the mode's occupation. The dynamical matrix is taken at Q with the atoms' positions in its phases, so e already holds the phase factor through which the atoms interfere. S(Q, E) is the sum of the strengths in an energy bin, averaged over the directions of Q, and divided by N and by the bin's width. Modes under 0.1 THz are left out.

## Polymorph S3

The phonons are the learned potential's, from a supercell of 2460 atoms. In each of 40 shells of Q, 0.25 1/Å thick, 100 vectors were drawn at random. The table gives S(Q, E) in thousandths of fm² per meV and atom, averaged over ranges of Q in 1/Å. Empty rows are skipped. Below the optical modes the scattering comes from few of the vectors, and is the least sure. Warming fills the low modes, but its thermal factor also weakens every one-phonon line, so the warm spectrum can lie under the cold one at high energies.

| Energy (meV) | 20 K, Q 0 to 2 | 20 K, Q 2 to 4 | 20 K, Q 4 to 6 | 20 K, Q 6 to 8 | 20 K, Q 8 to 10 | 300 K, Q 2 to 10 |
| --- | --- | --- | --- | --- | --- | --- |
| 0.0 to 2.6 | 3.2 | 22.5 | 37.4 | 92.8 | 158.6 | 345.0 |
| 2.6 to 5.2 | 8.0 | 47.1 | 153.5 | 264.4 | 344.5 | 601.7 |
| 5.2 to 7.9 | 5.5 | 36.2 | 103.3 | 184.4 | 260.1 | 292.9 |
| 7.9 to 10.5 | 4.1 | 34.9 | 93.9 | 164.9 | 227.3 | 184.0 |
| 10.5 to 13.1 | 3.4 | 27.8 | 77.4 | 125.0 | 182.5 | 117.9 |
| 13.1 to 15.7 | 2.4 | 22.4 | 56.6 | 100.1 | 136.2 | 77.2 |
| 15.7 to 18.4 | 3.3 | 33.1 | 82.4 | 133.2 | 187.7 | 91.4 |
| 18.4 to 21.0 | 3.5 | 26.0 | 66.2 | 114.7 | 166.3 | 73.1 |
| 21.0 to 23.6 | 3.1 | 19.9 | 52.2 | 93.3 | 129.3 | 53.6 |
| 23.6 to 26.2 | 1.7 | 12.3 | 30.9 | 57.6 | 77.8 | 30.3 |
| 26.2 to 28.9 | 0.3 | 3.0 | 7.1 | 9.1 | 17.5 | 6.1 |
| 28.9 to 31.5 | 0.9 | 5.9 | 14.0 | 23.5 | 32.6 | 13.4 |
| 31.5 to 34.1 | 1.1 | 8.7 | 22.6 | 39.2 | 52.3 | 19.7 |
| 34.1 to 36.7 | 0.4 | 3.9 | 10.8 | 22.1 | 28.3 | 10.5 |
| 36.7 to 39.3 | 0.4 | 4.1 | 8.1 | 14.5 | 20.8 | 6.4 |
| 39.3 to 42.0 | 0.6 | 4.2 | 8.7 | 17.7 | 26.3 | 7.3 |
| 42.0 to 44.6 | 1.1 | 5.8 | 14.6 | 25.2 | 34.1 | 8.6 |
| 44.6 to 47.2 | 1.5 | 8.5 | 20.3 | 35.0 | 48.2 | 12.7 |
| 47.2 to 49.8 | 1.4 | 8.3 | 19.5 | 35.5 | 51.0 | 13.0 |
| 49.8 to 52.5 | 1.4 | 7.2 | 20.1 | 33.8 | 50.6 | 12.9 |
| 52.5 to 55.1 | 0.0 | 1.5 | 5.3 | 8.4 | 12.4 | 4.6 |
| 55.1 to 57.7 | 0.3 | 4.6 | 12.3 | 20.7 | 35.8 | 11.7 |
| 57.7 to 60.3 | 0.9 | 7.9 | 19.1 | 35.1 | 49.7 | 17.8 |
| 60.3 to 62.9 | 0.1 | 0.9 | 3.0 | 5.0 | 6.7 | 2.5 |
| 62.9 to 65.6 | 0.1 | 1.6 | 2.8 | 5.2 | 8.7 | 2.9 |
| 65.6 to 68.2 | 0.2 | 1.6 | 4.5 | 6.2 | 9.9 | 3.5 |
| 68.2 to 70.8 | 0.6 | 2.8 | 7.3 | 10.4 | 20.6 | 6.4 |
| 70.8 to 73.4 | 0.7 | 2.6 | 7.5 | 13.8 | 20.8 | 6.8 |
| 73.4 to 76.1 | 0.5 | 1.9 | 5.2 | 10.2 | 13.1 | 4.5 |
| 76.1 to 78.7 | 0.9 | 4.2 | 10.9 | 18.8 | 26.4 | 9.6 |
| 83.9 to 86.6 | 0.7 | 3.8 | 9.3 | 16.3 | 25.3 | 7.8 |
| 86.6 to 89.2 | 0.4 | 2.3 | 5.6 | 10.8 | 15.9 | 4.9 |
| 89.2 to 91.8 | 0.2 | 1.1 | 3.5 | 5.2 | 8.6 | 2.6 |
| 91.8 to 94.4 | 0.0 | 0.1 | 0.5 | 0.4 | 1.2 | 0.3 |
| 104.9 to 107.5 | 0.9 | 2.8 | 6.8 | 12.8 | 18.4 | 4.1 |
| 107.5 to 110.2 | 0.2 | 1.1 | 2.3 | 4.5 | 6.2 | 1.5 |
| 110.2 to 112.8 | 0.3 | 2.7 | 5.6 | 10.4 | 13.7 | 3.6 |
| 112.8 to 115.4 | 0.3 | 2.8 | 5.8 | 12.0 | 15.1 | 3.9 |
| 115.4 to 118.0 | 0.1 | 0.7 | 1.5 | 2.9 | 3.5 | 0.9 |

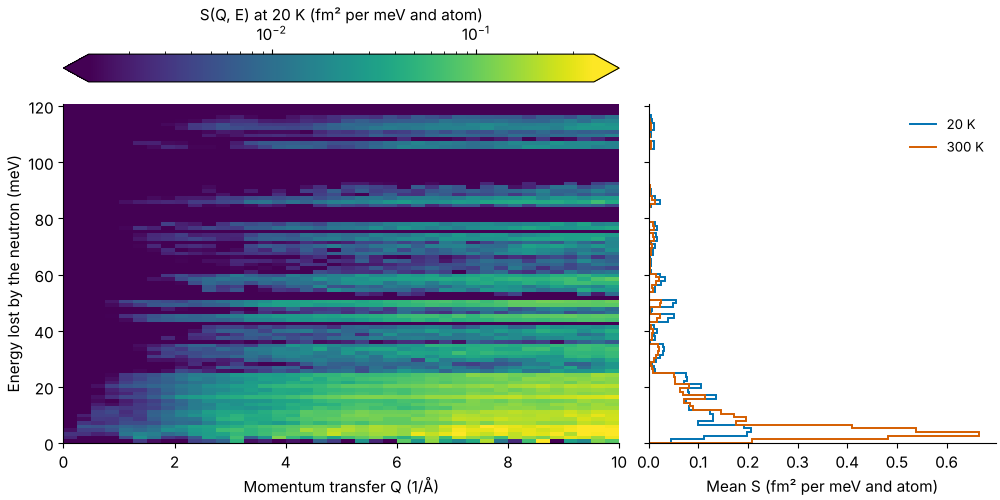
The coherent one-phonon scattering by a powder of S3 at 20 K (left, on a logarithmic scale), and its mean over Q from 2 to 10 1/Å at two temperatures (right). The speckle comes from sampling 100 vectors in each shell of Q.

These are the peaks of the mean spectrum at 20 K. A peak is a bin, 1.31 meV wide, that stands over three combined standard errors above the dip between it and any higher one. The search starts after the first bin that lies wholly above 0.1 THz, and at most the ten highest are listed.

| Energy (meV) | THz | S (fm² per meV and atom) | Standard error of S over ten batches of directions |
| --- | --- | --- | --- |
| 4.6 | 1.11 | 0.2064 | ±0.0076 |
| 8.5 | 2.06 | 0.1304 | ±0.0024 |
| 16.4 | 3.96 | 0.1367 | ±0.0026 |
| 20.3 | 4.91 | 0.1065 | ±0.0017 |
| 33.4 | 8.09 | 0.0315 | ±0.0015 |
| 40.0 | 9.67 | 0.0180 | ±0.0011 |
| 45.2 | 10.94 | 0.0511 | ±0.0009 |
| 50.5 | 12.21 | 0.0559 | ±0.0006 |
| 58.4 | 14.11 | 0.0327 | ±0.0021 |
| 85.9 | 20.77 | 0.0228 | ±0.0007 |

## Limits

As a test, six supercells were drawn from the harmonic phonons' own distribution of displacements, with zero-point motion. This is the rms force that the harmonic constants miss in them, as a share of the whole, at the first of 100, 300 and 600 K where it passes 40%. The test's supercell is smaller than the phonons', and has harmonic constants of its own. A large share need not shift an element's mean frequency much.

| T (K) | All atoms of S3 | O | K | Cr | Ir |
| --- | --- | --- | --- | --- | --- |
| 300 | 23% | 24% | 41% | 19% | 19% |

The bars cover the sampling alone. Incoherent scattering, absorption, scattering by several phonons and the modes' widths are left out, as is which Q and E an instrument can reach. For K in S3 41% of the rms force isn't harmonic at 300 K, so that element's motion is rough from there. No separate long-range electric term is added to the phonons, so the splitting of longitudinal from transverse optical modes is missing at Γ and rough near it. Neutrons are strongly absorbed by natural Ir, and that absorption is left out. The potential has no spins, and magnetic scattering is left out.
